# Phonon polaritons: K2TlAgHg2Sb6O18, polymorph F1

The nominal charges in K2TlAgHg2Sb6O18 are K +1, Tl +1, Ag +1, Hg +1, Sb +5 and O -2.

## Ordering F1-1 (P1)

It stands for 70% of the polymorph at 300 K. Its modes are its own, so what follows isn't averaged with other orderings.

The modes are from r²SCAN+rVV10, and the response to a field from r²SCAN, in our DFT code.

Light and a polar vibration of the same frequency mix into a phonon polariton. Its wave vector is k = 2πν√ε(ν), where ε(ν) is ε∞ plus each mode's S/(ν₀² − ν²). The strengths S follow from the Born charges and the modes, and are printed in the log of the infrared spectrum.

With ε∞ of 4.466, 4.397 and 4.483 along x, y and z, and without damping, these give the following. A dash marks a negative permittivity, at which no wave travels. Only the diagonal is used, which is approximate in a crystal of this low symmetry.

| cm⁻¹ | ε xx | ε yy | ε zz | k/2π along x, y, z's fields (cm⁻¹) |
| --- | --- | --- | --- | --- |
| 15.4 | 20.12 | 21.96 | 18.20 | 69 72 66 |
| 30.4 | -2.10 | -34.28 | 22.05 | – – 143 |
| 45.4 | 41.81 | 137.61 | 34.83 | 294 533 268 |
| 60.4 | 31.83 | -0.87 | 11.48 | 341 – 205 |
| 75.4 | 9.56 | 8.62 | 10.16 | 233 221 240 |
| 90.4 | 8.74 | 9.63 | 8.04 | 267 280 256 |
| 105.4 | 11.18 | 12.23 | 11.64 | 352 369 360 |
| 120.4 | 10.09 | 10.21 | 10.81 | 382 385 396 |
| 135.4 | 11.29 | 11.26 | 11.32 | 455 454 456 |
| 150.4 | 11.81 | 11.37 | 11.71 | 517 507 515 |
| 165.4 | 12.81 | 13.59 | 13.96 | 592 610 618 |
| 180.4 | 16.35 | 16.16 | 16.56 | 729 725 734 |
| 195.4 | 28.34 | 18.63 | 17.90 | 1040 843 827 |
| 210.4 | 10.49 | 14.56 | 24.24 | 682 803 1036 |
| 225.4 | -12.31 | -34.75 | 2.48 | – – 355 |
| 240.4 | 60.07 | -11.48 | -1.35 | 1863 – – |
| 255.4 | -6.52 | -3.89 | -0.52 | – – – |
| 270.4 | 0.42 | 5.66 | 6.68 | 175 644 699 |
| 285.4 | 12.05 | 8.69 | 21.65 | 991 842 1328 |
| 300.4 | 8.20 | 7.21 | 12.51 | 860 807 1063 |
| 315.4 | 8.80 | 7.59 | 8.20 | 936 869 903 |
| 330.4 | 13.92 | 11.87 | 6.51 | 1233 1138 843 |
| 345.4 | 0.68 | -13.16 | 15.18 | 284 – 1346 |
| 360.4 | 10.14 | 9.94 | 2.07 | 1148 1137 519 |
| 375.4 | 24.30 | 16.39 | 13.79 | 1851 1520 1394 |
| 390.4 | 4.91 | 33.72 | 20.14 | 865 2267 1752 |
| 405.4 | 8.43 | 37.28 | 26.37 | 1177 2475 2082 |
| 420.4 | -62.31 | -39.28 | 47.09 | – – 2885 |
| 435.4 | -12.43 | -11.87 | -17.35 | – – – |
| 450.4 | -5.13 | -5.59 | -5.76 | – – – |
| 465.4 | -3.83 | -2.27 | 1.32 | – – 535 |
| 480.4 | -0.07 | -0.25 | -1.19 | – – – |
| 495.4 | -1.30 | 0.43 | 0.11 | – 326 166 |
| 510.4 | 1.00 | 1.47 | 0.70 | 511 618 427 |
| 525.4 | 2.00 | 2.24 | 1.65 | 744 787 675 |
| 540.4 | 2.87 | 2.92 | 2.43 | 916 923 842 |
| 555.4 | 4.02 | 3.61 | 3.15 | 1113 1056 986 |
| 570.4 | 0.00 | 3.58 | 3.98 | – 1079 1137 |
| 585.4 | 3.66 | 4.74 | 4.04 | 1120 1275 1176 |
| 600.4 | 4.67 | 5.08 | 4.92 | 1298 1354 1331 |
| 615.4 | 5.78 | 6.15 | 5.64 | 1480 1526 1461 |
| 630.4 | 7.22 | 7.47 | 7.41 | 1694 1723 1716 |
| 645.4 | 10.10 | 9.51 | 8.55 | 2051 1991 1887 |
| 660.4 | 21.43 | 15.98 | 12.93 | 3057 2640 2375 |
| 675.4 | 17.47 | 43.14 | 98.77 | 2823 4436 6712 |
| 690.4 | -4.86 | -18.96 | -32.90 | – – – |
| 705.4 | -7.85 | -8.44 | -9.26 | – – – |
| 720.4 | 6.21 | -1.64 | -2.88 | 1795 – – |
| 735.4 | -3.17 | -3.21 | -0.25 | – – – |
| 750.4 | -0.37 | -0.59 | 0.01 | – – 58 |
| 765.4 | 0.61 | 0.38 | 1.57 | 600 471 958 |
| 780.4 | 0.58 | 0.78 | -2.07 | 593 691 – |
| 795.4 | 0.74 | 1.40 | 0.75 | 686 941 687 |
| 810.4 | 0.75 | 1.42 | 1.44 | 701 967 973 |
| 825.4 | 2.06 | 2.21 | 1.85 | 1186 1226 1122 |
| 840.4 | 1.82 | 1.59 | 1.86 | 1133 1060 1147 |
| 855.4 | 2.18 | 2.05 | 2.10 | 1263 1226 1240 |
| 870.4 | 2.37 | 2.27 | 2.29 | 1341 1310 1316 |
| 885.4 | 2.52 | 2.43 | 2.44 | 1406 1379 1383 |
| 900.4 | 2.65 | 2.56 | 2.57 | 1465 1440 1445 |
| 915.4 | 2.76 | 2.67 | 2.69 | 1520 1497 1501 |
| 930.4 | 2.85 | 2.77 | 2.79 | 1572 1549 1555 |
| 945.4 | 2.94 | 2.86 | 2.88 | 1621 1599 1606 |
| 960.4 | 3.02 | 2.94 | 2.97 | 1668 1647 1654 |
| 975.4 | 3.09 | 3.01 | 3.04 | 1714 1693 1701 |
| 990.4 | 3.15 | 3.08 | 3.11 | 1758 1738 1747 |
| 1005.4 | 3.21 | 3.14 | 3.17 | 1802 1782 1791 |
| 1020.4 | 3.27 | 3.20 | 3.23 | 1844 1824 1834 |
| 1035.4 | 3.32 | 3.25 | 3.28 | 1885 1866 1876 |

Where some of the whole tensor's principal values are negative and others positive the crystal is hyperbolic, and guides light on cones. These are the ranges over which the number of negative values stays the same, leaving out those narrower than 3 cm⁻¹:

| From (cm⁻¹) | To (cm⁻¹) | Signs |
| --- | --- | --- |
| 62 | 65 | one principal value negative |
| 225 | 229 | one principal value negative |
| 229 | 233 | two negative |
| 233 | 241 | two negative |
| 251 | 254 | two negative |
| 287 | 292 | one principal value negative |
| 355 | 360 | one principal value negative |
| 383 | 387 | one principal value negative |
| 413 | 418 | one principal value negative |
| 421 | 425 | all three negative |
| 426 | 429 | all three negative |
| 432 | 436 | all three negative |
| 440 | 444 | all three negative |
| 447 | 451 | all three negative |
| 452 | 459 | all three negative |
| 461 | 465 | all three negative |
| 466 | 477 | all three negative |
| 496 | 500 | two negative |
| 568 | 571 | one principal value negative |
| 672 | 676 | one principal value negative |
| 689 | 692 | all three negative |
| 692 | 698 | two negative |
| 701 | 711 | all three negative |
| 711 | 716 | all three negative |
| 716 | 722 | two negative |
| 724 | 731 | two negative |
| 731 | 736 | all three negative |
| 737 | 742 | all three negative |
| 744 | 749 | all three negative |
| 749 | 755 | two negative |
| 755 | 759 | one principal value negative |
| 776 | 779 | one principal value negative |
| 780 | 787 | one principal value negative |

A flat face binds a surface polariton near where ε rises through −1, and a small sphere resonates where it rises through −2. Taking each axis as if it were isotropic, and leaving out crossings that lie within 1 cm⁻¹ of a mode with strength along that axis:

| Axis | ε = −1 (cm⁻¹) | ε = −2 (cm⁻¹) |
| --- | --- | --- |
| x | 36, 50, 65, 226, 236, 239, 258, 270, 290, 337, 345, 387, 396, 405, 416, 459, 475, 480, 485, 570, 670, 675, 685, 693, 715, 728, 745 | 36, 49, 64, 226, 236, 257, 290, 336, 345, 387, 396, 405, 416, 457, 471, 483, 569, 670, 675, 685, 692, 713, 727, 739 |
| y | 31, 47, 52, 60, 228, 251, 257, 280, 290, 407, 416, 475, 681, 721, 726, 743, 747 | 31, 47, 52, 60, 227, 250, 256, 290, 407, 416, 468, 681, 698, 720, 724, 739 |
| z | 50, 52, 69, 225, 251, 291, 359, 407, 465, 481, 483, 698, 733, 740, 745, 782 | 50, 69, 225, 251, 290, 359, 407, 465, 477, 698, 727, 738, 780 |

With a break of under 0.5 cm⁻¹ taken as none, the widest band in which ε is under −1 is 431.8–458.6 cm⁻¹ along x, 417.7–474.7 cm⁻¹ along y and 425.5–465.0 cm⁻¹ along z. Such a band can end within 1 cm⁻¹ of a mode, and so at a crossing that the table leaves out.

Along z the end at 465.0 cm⁻¹ is only a weak mode's break. With breaks of under 2 cm⁻¹ passed over, as a little damping would close them, the band goes on to 481 cm⁻¹.

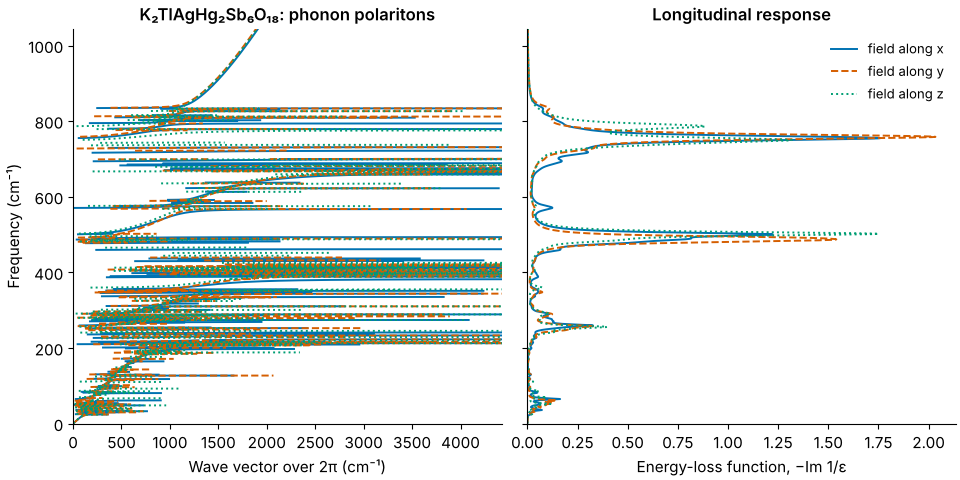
Left: the dispersion of light in ordering F1-1 (P1), without damping, for a field along each Cartesian axis. No wave travels where a curve is missing. Right: the energy-loss function with the assumed widths, which peaks at the longitudinal frequencies.

The widest ranges over which it is hyperbolic without a break, on a grid with steps of 0.17 cm⁻¹, are 220–241, 484–502 and 672–686 cm⁻¹.

## Ordering F1-26 (Cc)

It stands for 29% of the polymorph at 300 K. Its modes are its own, so what follows isn't averaged with other orderings.

The modes are from r²SCAN+rVV10, and the response to a field from r²SCAN, in our DFT code.

Light and a polar vibration of the same frequency mix into a phonon polariton. Its wave vector is k = 2πν√ε(ν), where ε(ν) is ε∞ plus each mode's S/(ν₀² − ν²). The strengths S follow from the Born charges and the modes, and are printed in the log of the infrared spectrum.

With ε∞ of 4.428, 4.343 and 4.625 along x, y and z, and without damping, these give the following. A dash marks a negative permittivity, at which no wave travels. Only the diagonal is used, which is approximate in a crystal of this low symmetry.

| cm⁻¹ | ε xx | ε yy | ε zz | k/2π along x, y, z's fields (cm⁻¹) |
| --- | --- | --- | --- | --- |
| 15.4 | 28.12 | 26.39 | 18.86 | 82 79 67 |
| 30.4 | -151.47 | 12.58 | -7.03 | – 108 – |
| 45.4 | 10.62 | 17.64 | 16.44 | 148 191 184 |
| 60.4 | -3.31 | -13.61 | 7.48 | – – 165 |
| 75.4 | 7.09 | -191.74 | 4.02 | 201 – 151 |
| 90.4 | 9.33 | 6.76 | 11.05 | 276 235 301 |
| 105.4 | 9.81 | 1.60 | 9.62 | 330 133 327 |
| 120.4 | 11.32 | 5.64 | 10.50 | 405 286 390 |
| 135.4 | 136.46 | 12.22 | 11.27 | 1582 473 455 |
| 150.4 | 12.34 | 11.40 | 12.53 | 528 508 532 |
| 165.4 | 14.39 | 13.59 | 14.11 | 627 610 621 |
| 180.4 | 15.04 | -1.86 | 16.55 | 700 – 734 |
| 195.4 | 20.51 | 17.84 | 14.12 | 885 825 734 |
| 210.4 | 65.35 | 50.44 | 25.36 | 1701 1494 1060 |
| 225.4 | 16.88 | 9.61 | -133.22 | 926 699 – |
| 240.4 | 6.50 | -40.65 | -4.37 | 613 – – |
| 255.4 | -18.95 | 0.51 | 1.81 | – 183 344 |
| 270.4 | 4.51 | 0.05 | 10.49 | 574 60 876 |
| 285.4 | 8.61 | -74.86 | 12.42 | 837 – 1006 |
| 300.4 | 6.99 | 6.58 | 6.40 | 794 771 760 |
| 315.4 | 8.85 | 36.31 | 8.07 | 938 1901 896 |
| 330.4 | 15.38 | 12.47 | 9.44 | 1296 1167 1015 |
| 345.4 | 3.52 | 4.83 | 15.76 | 648 759 1371 |
| 360.4 | 11.81 | 10.74 | 4.44 | 1238 1181 759 |
| 375.4 | 23.47 | 16.27 | 13.62 | 1819 1514 1385 |
| 390.4 | 45.95 | 33.78 | 53.69 | 2646 2269 2861 |
| 405.4 | 17.81 | 207.60 | 32.29 | 1711 5841 2304 |
| 420.4 | 137.49 | -0.26 | -106.91 | 4930 – – |
| 435.4 | -15.42 | -12.14 | -41.81 | – – – |
| 450.4 | -5.83 | -5.53 | -8.91 | – – – |
| 465.4 | -2.42 | -3.28 | -3.97 | – – – |
| 480.4 | -0.23 | -0.38 | -1.22 | – – – |
| 495.4 | -0.48 | 0.36 | 4.72 | – 295 1076 |
| 510.4 | 1.15 | 1.48 | 0.58 | 547 620 389 |
| 525.4 | 2.04 | 2.24 | 1.66 | 750 787 676 |
| 540.4 | 2.77 | 2.89 | 2.45 | 900 919 846 |
| 555.4 | 3.45 | 3.49 | 3.13 | 1032 1037 983 |
| 570.4 | 4.15 | 4.09 | 3.78 | 1163 1153 1109 |
| 585.4 | 5.46 | 3.19 | 4.79 | 1368 1045 1281 |
| 600.4 | 6.35 | 5.35 | 5.12 | 1514 1389 1358 |
| 615.4 | 6.54 | 6.50 | 5.97 | 1574 1569 1504 |
| 630.4 | 8.97 | 7.38 | 7.30 | 1888 1713 1703 |
| 645.4 | 14.93 | 8.24 | 9.61 | 2494 1852 2001 |
| 660.4 | -148.41 | 14.18 | 2.81 | – 2487 1106 |
| 675.4 | -10.05 | -80.96 | 22.90 | – – 3232 |
| 690.4 | -4.43 | -46.70 | -25.08 | – – – |
| 705.4 | 0.78 | 1.31 | -0.22 | 623 806 – |
| 720.4 | -58.96 | -4.43 | -3.10 | – – – |
| 735.4 | -0.59 | -1.78 | -0.54 | – – – |
| 750.4 | -0.84 | -0.54 | 0.84 | – – 689 |
| 765.4 | 0.43 | 0.28 | 2.75 | 501 405 1268 |
| 780.4 | 0.73 | 0.88 | -8.09 | 666 731 – |
| 795.4 | 1.28 | 2.29 | 0.16 | 901 1204 317 |
| 810.4 | 1.58 | 1.51 | 1.04 | 1019 996 827 |
| 825.4 | 1.86 | 0.51 | 1.38 | 1125 590 971 |
| 840.4 | 2.07 | 1.87 | 1.82 | 1209 1149 1135 |
| 855.4 | 2.25 | 2.09 | 2.10 | 1282 1238 1238 |
| 870.4 | 2.40 | 2.27 | 2.31 | 1347 1310 1322 |
| 885.4 | 2.53 | 2.41 | 2.48 | 1407 1375 1394 |
| 900.4 | 2.64 | 2.53 | 2.63 | 1463 1434 1459 |
| 915.4 | 2.74 | 2.64 | 2.75 | 1516 1488 1519 |
| 930.4 | 2.83 | 2.74 | 2.86 | 1566 1540 1574 |
| 945.4 | 2.92 | 2.83 | 2.96 | 1614 1589 1627 |
| 960.4 | 2.99 | 2.90 | 3.05 | 1661 1637 1677 |
| 975.4 | 3.06 | 2.98 | 3.13 | 1706 1683 1726 |
| 990.4 | 3.12 | 3.04 | 3.20 | 1750 1727 1773 |
| 1005.4 | 3.18 | 3.10 | 3.27 | 1793 1770 1818 |
| 1020.4 | 3.23 | 3.15 | 3.33 | 1835 1812 1862 |
| 1035.4 | 3.28 | 3.21 | 3.39 | 1876 1854 1905 |

Where some of the whole tensor's principal values are negative and others positive the crystal is hyperbolic, and guides light on cones. These are the ranges over which the number of negative values stays the same, leaving out those narrower than 3 cm⁻¹:

| From (cm⁻¹) | To (cm⁻¹) | Signs |
| --- | --- | --- |
| 35 | 39 | one principal value negative |
| 67 | 72 | one principal value negative |
| 225 | 230 | one principal value negative |
| 238 | 242 | two negative |
| 248 | 251 | two negative |
| 266 | 270 | one principal value negative |
| 274 | 278 | one principal value negative |
| 339 | 342 | two negative |
| 355 | 358 | one principal value negative |
| 385 | 388 | one principal value negative |
| 393 | 396 | one principal value negative |
| 406 | 410 | one principal value negative |
| 426 | 430 | all three negative |
| 435 | 442 | all three negative |
| 443 | 446 | all three negative |
| 447 | 461 | all three negative |
| 464 | 475 | all three negative |
| 476 | 481 | all three negative |
| 482 | 485 | one principal value negative |
| 498 | 503 | one principal value negative |
| 664 | 668 | one principal value negative |
| 670 | 675 | one principal value negative |
| 676 | 681 | one principal value negative |
| 684 | 688 | all three negative |
| 690 | 703 | all three negative |
| 708 | 720 | two negative |
| 720 | 736 | all three negative |
| 742 | 759 | two negative |
| 778 | 794 | one principal value negative |

A flat face binds a surface polariton near where ε rises through −1, and a small sphere resonates where it rises through −2. Taking each axis as if it were isotropic, and leaving out crossings that lie within 1 cm⁻¹ of a mode with strength along that axis:

| Axis | ε = −1 (cm⁻¹) | ε = −2 (cm⁻¹) |
| --- | --- | --- |
| x | 41, 53, 61, 217, 235, 239, 245, 248, 263, 293, 343, 388, 396, 473, 477, 488, 494, 662, 681, 700, 734, 749 | 41, 53, 61, 217, 235, 238, 245, 248, 292, 343, 388, 396, 468, 488, 493, 661, 681, 696, 732, 745 |
| y | 25, 50, 61, 78, 216, 233, 254, 269, 286, 342, 403, 410, 431, 461, 473, 477, 487, 676, 688, 705, 744 | 25, 50, 61, 78, 216, 233, 253, 269, 341, 403, 410, 430, 460, 469, 676, 688, 704, 734 |
| z | 22, 72, 234, 241, 277, 358, 393, 413, 424, 482, 500, 669, 705, 732, 788 | 22, 72, 234, 241, 246, 250, 277, 294, 358, 393, 413, 424, 498, 669, 705, 725, 785 |

With a break of under 0.5 cm⁻¹ taken as none, the widest band in which ε is under −1 is 420.8–473.5 cm⁻¹ along x, 707.7–744.3 cm⁻¹ along y and 426.4–481.7 cm⁻¹ along z. Such a band can end within 1 cm⁻¹ of a mode, and so at a crossing that the table leaves out.

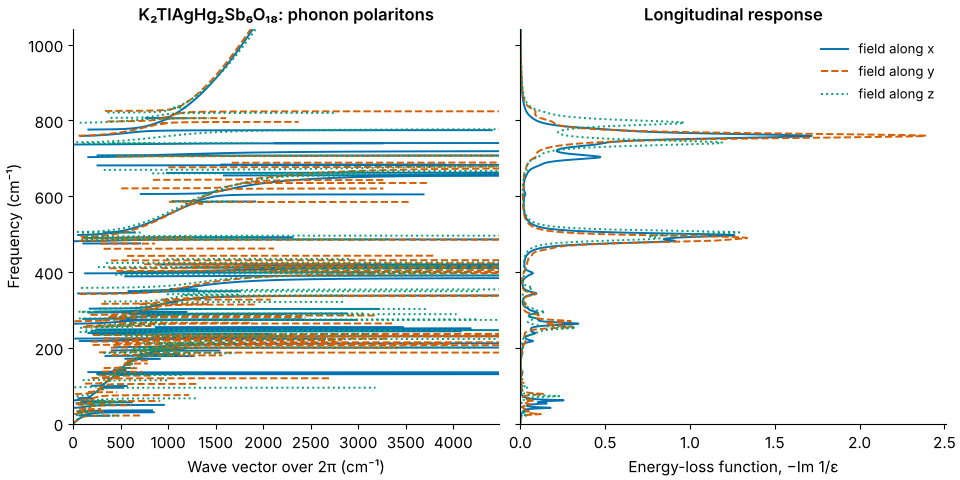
Left: the dispersion of light in ordering F1-26 (Cc), without damping, for a field along each Cartesian axis. No wave travels where a curve is missing. Right: the energy-loss function with the assumed widths, which peaks at the longitudinal frequencies.

The widest ranges over which it is hyperbolic without a break, on a grid with steps of 0.17 cm⁻¹, are 742–760, 664–681 and 778–794 cm⁻¹.
